# The Hubbard U: BaSrMo3PbO9, polymorph F1

The nominal charges in BaSrMo3PbO9 are Ba +2, Sr +2, Mo +4, Pb +2 and O -2.

Semilocal functionals spread the electrons of a partly filled d or f shell too far, because each electron partly repels itself. DFT+U adds a penalty on fractional occupations of that shell, and its strength U has to come from somewhere. Here it is calculated in VASP 6.6.1 with r²SCAN.

The structure is state F1-34 of polymorph F1. These are its lattice vectors in Å, and its atoms with their fractional coordinates:

```
   7.9896    0.0000    0.0000
   0.0000    8.0039    0.0000
   0.0000    0.0000   11.9724
1 Mo 0.7518 0.7509 0.5021
2 Mo 0.7500 0.7494 0.1672
3 Mo 0.2482 0.7509 0.5021
4 Mo 0.2500 0.7494 0.1672
5 Sr 0.5000 0.0000 0.6657
6 Ba 0.5000 0.0000 0.3337
7 Pb 0.5000 0.5000 0.6779
8 Ba 0.5000 0.5000 0.3362
9 O 0.7550 0.7515 0.3359
10 O 0.7493 0.7496 0.9977
11 O 0.2507 0.7496 0.9977
12 O 0.2450 0.7515 0.3359
13 O 0.2458 0.0000 0.1672
14 O 0.2423 0.5000 0.5034
15 O 0.2494 0.0000 0.8278
16 O 0.2485 0.5000 0.1679
17 O 0.0000 0.7549 0.5033
18 O 0.0000 0.7547 0.1680
19 O 0.5000 0.7476 0.1668
20 O 0.5000 0.7501 0.8267
21 Mo 0.7523 0.7522 0.8301
22 Mo 0.2477 0.7522 0.8301
23 Ba 0.5000 0.0000 0.9985
24 Pb 0.5000 0.5000 0.9993
25 O 0.7535 0.7533 0.6655
26 O 0.2465 0.7533 0.6655
27 O 0.2484 0.0000 0.5027
28 O 0.2508 0.5000 0.8270
29 O 0.0000 0.7505 0.8284
30 O 0.5000 0.7520 0.5036
31 Mo 0.2482 0.2491 0.5021
32 Mo 0.2500 0.2506 0.1672
33 Mo 0.7518 0.2491 0.5021
34 Mo 0.7500 0.2506 0.1672
35 Sr 0.0000 0.5000 0.6645
36 Pb 0.0000 0.5000 0.3329
37 Sr 0.0000 0.0000 0.6679
38 Sr 0.0000 0.0000 0.3330
39 O 0.2450 0.2485 0.3359
40 O 0.2507 0.2504 0.9977
41 O 0.7493 0.2504 0.9977
42 O 0.7550 0.2485 0.3359
43 O 0.7515 0.5000 0.1679
44 O 0.7516 0.0000 0.5027
45 O 0.7492 0.5000 0.8270
46 O 0.7542 0.0000 0.1672
47 O 0.5000 0.2480 0.5036
48 O 0.5000 0.2524 0.1668
49 O 0.0000 0.2453 0.1680
50 O 0.0000 0.2495 0.8284
51 Mo 0.2477 0.2478 0.8301
52 Mo 0.7523 0.2478 0.8301
53 Ba 0.0000 0.5000 0.9994
54 Pb 0.0000 0.0000 0.0115
55 O 0.2465 0.2467 0.6655
56 O 0.7535 0.2467 0.6655
57 O 0.7577 0.5000 0.5034
58 O 0.7506 0.0000 0.8278
59 O 0.5000 0.2499 0.8267
60 O 0.0000 0.2451 0.5033
```

## The U that matches a hybrid functional

A hybrid functional removes part of the same self-interaction error as a U does, with no parameter for each element. So one way to fix U is to ask at which value r²SCAN+U leaves the same moment on the open shell as HSE06 does. That moment measures how far the shell's electrons are shared with its neighbours. All these runs have the cell of 60 atoms, a 2×2×1 k-mesh and a cutoff of 500 eV, so that they can be compared directly. The U has Dudarev's form, in which it stands for U − J. Every run starts from the orbitals at U = 4 eV, directly or through its neighbours in U, and is restarted if it doesn't settle, sometimes from free atoms. The inputs shown are excerpts, and the cycles shown are the last start's last. HSE06 has PRECFOCK = Fast. In the tables of moments, ion 41 is Mo, ion 42 is Mo, ion 43 is Mo, ion 44 is Mo, ion 45 is Mo, ion 46 is Mo, ion 47 is Mo, ion 48 is Mo, ion 49 is Mo, ion 50 is Mo, ion 51 is Mo, ion 52 is Mo.

### r²SCAN+U at U = 0 eV

```
DAV:  18    -0.109230512565E+04    0.86598E-04   -0.12695E-04  3312   0.489E-02    0.471E-01
DAV:  19    -0.109230511959E+04    0.60628E-05   -0.57602E-05  2920   0.433E-02
   1 F= -.10923051E+04 E0= -.10922677E+04  d E =-.748752E-01  mag=     6.4994

 magnetization (x)
# of ion       s       p       d       f       tot
   41       -0.005   0.002  -1.166  -0.003  -1.172
   42        0.005  -0.003   1.192   0.003   1.198
   43       -0.005   0.002  -1.166  -0.003  -1.172
   44        0.005  -0.003   1.192   0.003   1.198
   45        0.005  -0.002   1.124   0.003   1.129
   46        0.005  -0.002   1.124   0.003   1.129
   47       -0.005   0.002  -1.166  -0.003  -1.172
   48        0.005  -0.003   1.192   0.003   1.198
   49       -0.005   0.002  -1.166  -0.003  -1.172
   50        0.005  -0.003   1.192   0.003   1.198
   51        0.005  -0.002   1.124   0.003   1.129
   52        0.005  -0.002   1.124   0.003   1.129
```

| Spin | Highest filled level (eV) | Lowest empty level (eV) |
| --- | --- | --- |
| 1 | 8.6704 | 8.6898 |
| 2 | 8.4142 | 8.9225 |

The number of filled bands differs between k-points. A band crosses the Fermi level on this mesh, so there is no gap.

### r²SCAN+U at U = 2 eV

```
DAV:  20    -0.107128399102E+04   -0.12329E-02   -0.16863E-03  6976   0.102E-01    0.302E-01
DAV:  21    -0.107128402843E+04   -0.37406E-04   -0.33221E-04  5600   0.627E-02
   1 F= -.10712840E+04 E0= -.10712495E+04  d E =-.690614E-01  mag=     7.0507

 magnetization (x)
# of ion       s       p       d       f       tot
   41       -0.007   0.002  -1.407  -0.003  -1.415
   42        0.006  -0.003   1.430   0.004   1.438
   43       -0.007   0.002  -1.407  -0.003  -1.415
   44        0.006  -0.003   1.430   0.004   1.438
   45        0.006  -0.002   1.306   0.004   1.313
   46        0.006  -0.002   1.306   0.004   1.313
   47       -0.007   0.002  -1.407  -0.003  -1.415
   48        0.006  -0.003   1.430   0.004   1.438
   49       -0.007   0.002  -1.407  -0.003  -1.415
   50        0.006  -0.003   1.430   0.004   1.438
   51        0.006  -0.002   1.306   0.004   1.313
   52        0.006  -0.002   1.306   0.004   1.313
```

| Spin | Highest filled level (eV) | Lowest empty level (eV) |
| --- | --- | --- |
| 1 | 8.4110 | 8.4272 |
| 2 | 8.3909 | 8.5176 |

The number of filled bands differs between k-points. A band crosses the Fermi level on this mesh, so there is no gap.

### r²SCAN+U at U = 4 eV

```
ENCUT = 500
LASPH = True
LMAXMIX = 6
EDIFF = 5.9999999999999995e-05
ISMEAR = 0
SIGMA = 0.1
ISPIN = 2
LDAU = True
LDAUTYPE = 2
LDAUL = -1 -1 2 -1 -1
LDAUU = 0 0 4 0 0
LDAUJ = 0 0 0 0 0
METAGGA = R2SCAN
ISTART = 1
ICHARG = 0
```

```
DAV:   4    -0.105215948338E+04   -0.54846E-05   -0.19834E-05  3520   0.256E-02    0.177E-02
DAV:   5    -0.105215948623E+04   -0.28424E-05   -0.11199E-05  3360   0.198E-02
   1 F= -.10521595E+04 E0= -.10521425E+04  d E =-.339951E-01  mag=     7.6684

 magnetization (x)
# of ion       s       p       d       f       tot
   41       -0.007   0.002  -1.514  -0.004  -1.524
   42        0.007  -0.002   1.564   0.004   1.573
   43       -0.007   0.002  -1.514  -0.004  -1.524
   44        0.007  -0.002   1.564   0.004   1.573
   45        0.006  -0.003   1.396   0.003   1.402
   46        0.006  -0.003   1.396   0.003   1.402
   47       -0.007   0.002  -1.514  -0.004  -1.524
   48        0.007  -0.002   1.564   0.004   1.573
   49       -0.007   0.002  -1.514  -0.004  -1.524
   50        0.007  -0.002   1.564   0.004   1.573
   51        0.006  -0.003   1.396   0.003   1.402
   52        0.006  -0.003   1.396   0.003   1.402
```

| Spin | Highest filled level (eV) | Lowest empty level (eV) |
| --- | --- | --- |
| 1 | 8.1614 | 8.2590 |
| 2 | 8.0896 | 8.6035 |

The number of filled bands differs between k-points. A band crosses the Fermi level on this mesh, so there is no gap.

### r²SCAN+U at U = 6 eV

```
DAV:  26    -0.103429408873E+04   -0.79413E-04   -0.15573E-04  4560   0.514E-02    0.578E-01
DAV:  27    -0.103429410381E+04   -0.15080E-04   -0.21770E-05  3184   0.290E-02
   1 F= -.10342941E+04 E0= -.10342657E+04  d E =-.567935E-01  mag=     8.5227

 magnetization (x)
# of ion       s       p       d       f       tot
   41       -0.008   0.002  -1.543  -0.004  -1.553
   42        0.008  -0.002   1.674   0.004   1.685
   43       -0.008   0.002  -1.543  -0.004  -1.553
   44        0.008  -0.002   1.674   0.004   1.685
   45        0.006  -0.003   1.489   0.003   1.496
   46        0.006  -0.003   1.489   0.003   1.496
   47       -0.008   0.002  -1.543  -0.004  -1.553
   48        0.008  -0.002   1.674   0.004   1.685
   49       -0.008   0.002  -1.543  -0.004  -1.553
   50        0.008  -0.002   1.674   0.004   1.685
   51        0.006  -0.003   1.489   0.003   1.496
   52        0.006  -0.003   1.489   0.003   1.496
```

| Spin | Highest filled level (eV) | Lowest empty level (eV) |
| --- | --- | --- |
| 1 | 7.8493 | 7.9466 |
| 2 | 7.8937 | 7.9463 |

The number of filled bands differs between k-points. A band crosses the Fermi level on this mesh, so there is no gap.

### r²SCAN+U at U = 8 eV

```
DAV:  33    -0.101899582131E+04   -0.42643E-03   -0.18811E-04  6504   0.434E-02    0.107E-01
DAV:  34    -0.101899582163E+04   -0.31570E-06   -0.39108E-05  5552   0.172E-02
   1 F= -.10189958E+04 E0= -.10189693E+04  d E =-.530020E-01  mag=     8.0014

 magnetization (x)
# of ion       s       p       d       f       tot
   41       -0.007   0.002  -1.547  -0.003  -1.554
   42        0.008  -0.002   1.676   0.004   1.686
   43       -0.007   0.002  -1.547  -0.003  -1.554
   44        0.008  -0.002   1.676   0.004   1.686
   45        0.007  -0.002   1.552   0.003   1.560
   46        0.007  -0.002   1.552   0.003   1.560
   47       -0.007   0.002  -1.547  -0.003  -1.554
   48        0.008  -0.002   1.676   0.004   1.686
   49       -0.007   0.002  -1.547  -0.003  -1.554
   50        0.008  -0.002   1.676   0.004   1.686
   51        0.007  -0.002   1.552   0.003   1.560
   52        0.007  -0.002   1.552   0.003   1.560
```

| Spin | Highest filled level (eV) | Lowest empty level (eV) |
| --- | --- | --- |
| 1 | 7.6045 | 7.6309 |
| 2 | 7.2025 | 8.1432 |

The number of filled bands differs between k-points. A band crosses the Fermi level on this mesh, so there is no gap.

### HSE06

```
ENCUT = 500
LASPH = True
LMAXMIX = 6
EDIFF = 0.00023999999999999998
ISMEAR = 0
SIGMA = 0.1
ISPIN = 2
GGA = PE
LHFCALC = True
HFSCREEN = 0.20787
PRECFOCK = Fast
ISTART = 1
ICHARG = 0
```

```
DAV:   4    -0.597738433966E+03   -0.22216E-03   -0.21331E-03  6240   0.153E-01    0.101E-01
DAV:   5    -0.597738340999E+03    0.92967E-04   -0.37908E-04  4180   0.110E-01
   1 F= -.59773834E+03 E0= -.59773233E+03  d E =-.120286E-01  mag=     6.5008

 magnetization (x)
# of ion       s       p       d       f       tot
   41       -0.005   0.001  -1.271  -0.003  -1.279
   42        0.005  -0.001   1.293   0.004   1.300
   43       -0.005   0.001  -1.271  -0.003  -1.279
   44        0.005  -0.001   1.293   0.004   1.300
   45        0.004  -0.002   1.131   0.003   1.136
   46        0.004  -0.002   1.131   0.003   1.136
   47       -0.005   0.001  -1.271  -0.003  -1.279
   48        0.005  -0.001   1.293   0.004   1.300
   49       -0.005   0.001  -1.271  -0.003  -1.279
   50        0.005  -0.001   1.293   0.004   1.300
   51        0.004  -0.002   1.131   0.003   1.136
   52        0.004  -0.002   1.131   0.003   1.136
```

| Spin | Highest filled level (eV) | Lowest empty level (eV) |
| --- | --- | --- |
| 1 | 8.3209 | 8.4577 |
| 2 | 8.1658 | 8.7780 |

The number of filled bands differs between k-points. A band crosses the Fermi level on this mesh, so there is no gap.

The electrons didn't settle at U = 10 eV.

### Matching

Every run is a metal, so the gap fixes no U.

Mo's mean moment is 1.2317 μB in HSE06, and 1.1607 and 1.3810 at U = 0 and 2 eV. So U = 0 + 2 × (1.2317 − 1.1607) / (1.3810 − 1.1607) = 0.64 eV. Atom by atom the same working gives 0.87, 0.85, 0.87, 0.85, 0.08, 0.08, 0.87, 0.85, 0.87, 0.85, 0.08, 0.08, and those that match have a standard deviation of 0.37 eV. The moment changes by 0.1101 μB per eV there, so its last printed digit is worth 0.01 eV. In quadrature these give ± 0.37 eV, which is numerical only.

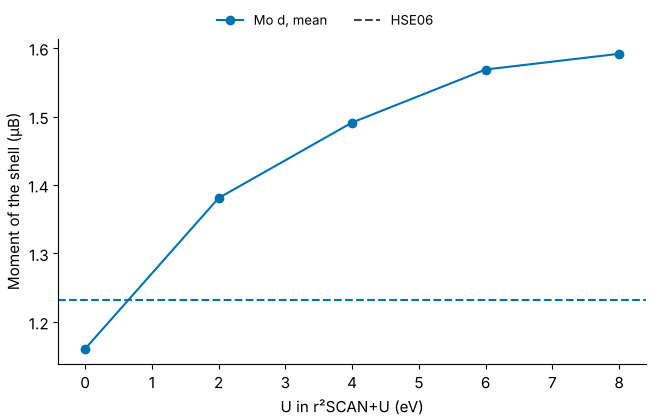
The open shell's moment in r²SCAN+U against U. The dashed lines are HSE06's values on the same cell and k-mesh.

## The U that is adopted

All of this crystal's polymorphs share one U for each element, so that their results can be compared. It was fixed on polymorph F1, and is rounded to 0.1 eV. Mo takes the U that matches HSE06's moment, since a d shell's sharing of electrons with its neighbours sets bond lengths and magnetic couplings.

| Element | U (eV) | Fixed by |
| --- | --- | --- |
| Mo | 0.6 | HSE06's moment |

## Wall times of this state's runs

```
VASP, r²SCAN+U at U = 4 eV, begun from free atoms: 60 atoms, 2×2×1 k-mesh, 12656 s with any restarts, on 16 CPU cores (Intel(R) Xeon(R) Processor)
VASP, r²SCAN+U at U = 2 eV, begun from another U's orbitals: 60 atoms, 2×2×1 k-mesh, 1207 s with any restarts, on 16 CPU cores (Intel(R) Xeon(R) Processor)
VASP, r²SCAN+U at U = 0 eV, begun from another U's orbitals: 60 atoms, 2×2×1 k-mesh, 975 s with any restarts, on 16 CPU cores (Intel(R) Xeon(R) Processor)
VASP, r²SCAN+U at U = 6 eV, begun from another U's orbitals: 60 atoms, 2×2×1 k-mesh, 1460 s with any restarts, on 16 CPU cores (Intel(R) Xeon(R) Processor)
VASP, r²SCAN+U at U = 8 eV, begun from another U's orbitals: 60 atoms, 2×2×1 k-mesh, 3423 s with any restarts, on 16 CPU cores (Intel(R) Xeon(R) Processor)
VASP, HSE06, begun from r²SCAN+U's orbitals: 60 atoms, 2×2×1 k-mesh, 9136 s with any restarts, on 40 CPU cores (AMD EPYC)
```

## Limits

The open shells' moments start with some opposed to the others. That need not be the lowest spin order, so gaps in another order or on another k-mesh will differ. There is no spin–orbit coupling, and the atoms are held where r²SCAN+rVV10 put them. The runs leave out rVV10. A U belongs to the projectors on which it acts, here those of VASP's Mo_sv_GW, and doesn't carry over to another code or another PAW file. Plain r²SCAN makes this state a metal. The electrons didn't settle at U = 10 eV. The linear response of Mo (atom 2) in 60 atoms has no result, as its runs didn't finish. Mo's adopted U is unusually low for such a shell, so it's in doubt.
